# Bound pairs of defects: Cs8Na8LiGaCuAgCl20, polymorph F2

The nominal charges in Cs8Na8LiGaCuAgCl20 are Cs +1, Na +1, Li +1, Ga +1, Cu +1, Ag +1 and Cl -1.

Defects of opposite charge attract, and two antisites that undo each other can sit side by side. So the cheapest neutral exchanges or pairs of vacancies were put in one cell and relaxed, the first on its chosen site and the second on the nearest site of its kind. A vacancy near its own interstitial wasn't tried. Such a pair may heal, but where it doesn't it can be much cheaper than the two apart. Such a cell is neutral, but its dipole still meets its images. That is taken away as for two point charges, of the size that the two have when apart, in the static permittivity, and half of it joins the error bar, taken at their nominal charges if those are larger.

The supercell of 80 atoms, the settings of VASP's r²SCAN+rVV10, the formation energy and the crystal's chemical potentials are those of the native point defects. There the perfect cell's energy was −922.7511 eV, and HSE06's band edges gave E_v = −0.007 eV and a gap of 4.41 eV.

## The Ag-on-Cu antisite with the Cu-on-Ag antisite

The two sites are 2.84 Å apart in the perfect crystal. VASP printed this energy after each step of the relaxation, in eV, and then these last iterations.

```
   1 F= -.92158607E+03 E0= -.92158607E+03  d E =-.137767E-29
   1 F= -.92239058E+03 E0= -.92239058E+03  d E =-.922391E+03
   2 F= -.92256042E+03 E0= -.92256042E+03  d E =-.922560E+03
   3 F= -.92262551E+03 E0= -.92262551E+03  d E =-.922626E+03
   4 F= -.92265984E+03 E0= -.92265984E+03  d E =-.922660E+03
   5 F= -.92267588E+03 E0= -.92267588E+03  d E =-.922676E+03
   6 F= -.92269582E+03 E0= -.92269582E+03  d E =-.922696E+03
   7 F= -.92270600E+03 E0= -.92270600E+03  d E =-.922706E+03
   8 F= -.92271111E+03 E0= -.92271111E+03  d E =-.922711E+03
   9 F= -.92271630E+03 E0= -.92271630E+03  d E =-.922716E+03
  10 F= -.92271872E+03 E0= -.92271872E+03  d E =-.922719E+03
  11 F= -.92272033E+03 E0= -.92272033E+03  d E =-.922720E+03
  12 F= -.92272261E+03 E0= -.92272261E+03  d E =-.922723E+03
  13 F= -.92272368E+03 E0= -.92272368E+03  d E =-.922724E+03
  14 F= -.92272434E+03 E0= -.92272434E+03  d E =-.922724E+03
   1 F= -.92272477E+03 E0= -.92272477E+03  d E =-.881231E-21

       N       E                     dE             d eps       ncg     rms          rms(c)
...
DAV:   3    -0.922724342321E+03    0.28582E-01   -0.11565E-01   776   0.686E-01    0.358E-01
DAV:   4    -0.922725457539E+03   -0.11152E-02   -0.41534E-02   792   0.499E-01    0.396E-01
DAV:   5    -0.922725415649E+03    0.41890E-04   -0.45596E-03   800   0.305E-01    0.265E-01
DAV:   6    -0.922725057143E+03    0.35851E-03   -0.44258E-04   408   0.945E-02    0.134E-01
DAV:   7    -0.922724805214E+03    0.25193E-03   -0.19537E-03   680   0.113E-01    0.100E-01
DAV:   8    -0.922724765295E+03    0.39920E-04   -0.34282E-04   416   0.673E-02
   1 F= -.92272477E+03 E0= -.92272477E+03  d E =-.881231E-21

  free  energy   TOTEN  =      -922.72476529 eV
  energy  without entropy=     -922.72476529  energy(sigma->0) =     -922.72476529
```

With the other k-point the same atoms gave this.

```
   1 F= -.92272856E+03 E0= -.92272856E+03  d E =-.725511E-27
```

Among the native defects, the two relaxed states gave these values.

| State | E_defect − E_perfect (eV) | Far atoms' constant (V) | E_corr (eV) | E_f against the pure elements, at E_F = 0 (eV) |
|---|---|---|---|---|
| Ag-on-Cu antisite at 0 | −10.549 | 0.000 | 0.000 | −0.04 |
| Cu-on-Ag antisite at 0 | 10.555 | 0.000 | 0.000 | 0.05 |

The pair's cell lies −922.7248 − (−922.7511) = 0.026 eV from the perfect one, and its largest force ended at 0.019 eV/Å. The relaxation and the second sampling of k took 19 min of wall time on 16 CPU cores. Far apart the two are cheapest at charges 0 and 0, where they cost (−10.549) + (0.000) + (10.555) + (0.000) = 0.006 eV, counting each one's difference and its correction. Their binding energy is 0.006 − (0.026) = −0.02 ± 0.01 eV, where a positive value means that they attract. The error bar covers the k-points, the corrections and the three relaxations, and leaves out strain between images and the functional. An exchange adds and removes nothing, so the pair costs 0.03 eV under any conditions.

## The Cu-on-Li antisite with the Li-on-Cu antisite

The two sites are 4.79 Å apart in the perfect crystal. VASP printed this energy after each step of the relaxation, in eV, and then these last iterations.

```
   1 F= -.92239256E+03 E0= -.92239256E+03  d E =-.148894E-36
   1 F= -.92246765E+03 E0= -.92246765E+03  d E =-.922468E+03
   2 F= -.92252742E+03 E0= -.92252742E+03  d E =-.922527E+03
   3 F= -.92254736E+03 E0= -.92254736E+03  d E =-.922547E+03
   4 F= -.92256105E+03 E0= -.92256105E+03  d E =-.922561E+03
   5 F= -.92257015E+03 E0= -.92257015E+03  d E =-.922570E+03
   6 F= -.92258012E+03 E0= -.92258012E+03  d E =-.922580E+03
   7 F= -.92259342E+03 E0= -.92259342E+03  d E =-.922593E+03
   8 F= -.92261268E+03 E0= -.92261268E+03  d E =-.922613E+03
   9 F= -.92261534E+03 E0= -.92261534E+03  d E =-.922615E+03
  10 F= -.92263231E+03 E0= -.92263231E+03  d E =-.922632E+03
  11 F= -.92263655E+03 E0= -.92263655E+03  d E =-.922637E+03
  12 F= -.92264012E+03 E0= -.92264012E+03  d E =-.922640E+03
  13 F= -.92264216E+03 E0= -.92264216E+03  d E =-.922642E+03
  14 F= -.92264365E+03 E0= -.92264365E+03  d E =-.922644E+03
   1 F= -.92264424E+03 E0= -.92264424E+03  d E =-.210482E-23

       N       E                     dE             d eps       ncg     rms          rms(c)
...
DAV:   2    -0.922663620951E+03    0.46693E-01   -0.19360E-01   812   0.117E+00    0.989E-01
DAV:   3    -0.922643700717E+03    0.19920E-01   -0.84780E-02   816   0.618E-01    0.288E-01
DAV:   4    -0.922644559351E+03   -0.85863E-03   -0.26954E-02   824   0.446E-01    0.338E-01
DAV:   5    -0.922644567531E+03   -0.81797E-05   -0.29742E-03   776   0.244E-01    0.229E-01
DAV:   6    -0.922644392323E+03    0.17521E-03   -0.33401E-04   408   0.575E-02    0.111E-01
DAV:   7    -0.922644236433E+03    0.15589E-03   -0.95124E-04   608   0.863E-02
   1 F= -.92264424E+03 E0= -.92264424E+03  d E =-.210482E-23

  free  energy   TOTEN  =      -922.64423643 eV
  energy  without entropy=     -922.64423643  energy(sigma->0) =     -922.64423643
```

With the other k-point the same atoms gave this.

```
   1 F= -.92264839E+03 E0= -.92264839E+03  d E =-.303880E-30
```

Among the native defects, the two relaxed states gave these values.

| State | E_defect − E_perfect (eV) | Far atoms' constant (V) | E_corr (eV) | E_f against the pure elements, at E_F = 0 (eV) |
|---|---|---|---|---|
| Cu-on-Li antisite at 0 | −5.261 | 0.000 | 0.000 | 2.96 |
| Li-on-Cu antisite at 0 | 5.360 | 0.000 | 0.000 | −2.86 |

The pair's cell lies −922.6442 − (−922.7511) = 0.107 eV from the perfect one, and its largest force ended at 0.025 eV/Å. The relaxation and the second sampling of k took 23 min of wall time on 16 CPU cores. Far apart the two are cheapest at charges 0 and 0, where they cost (−5.261) + (0.000) + (5.360) + (0.000) = 0.099 eV, counting each one's difference and its correction. Their binding energy is 0.099 − (0.107) = −0.01 ± 0.01 eV, where a positive value means that they attract. The error bar covers the k-points, the corrections and the three relaxations, and leaves out strain between images and the functional. An exchange adds and removes nothing, so the pair costs 0.11 eV under any conditions.

## The Li-on-Na antisite with the Na-on-Li antisite

The two sites are 7.32 Å apart in the perfect crystal. VASP printed this energy after each step of the relaxation, in eV, and then these last iterations.

```
   1 F= -.92173927E+03 E0= -.92173927E+03  d E =-.253316E-31
   1 F= -.92220604E+03 E0= -.92220604E+03  d E =-.922206E+03
   2 F= -.92240186E+03 E0= -.92240186E+03  d E =-.922402E+03
   3 F= -.92243577E+03 E0= -.92243577E+03  d E =-.922436E+03
   4 F= -.92245609E+03 E0= -.92245609E+03  d E =-.922456E+03
   5 F= -.92247574E+03 E0= -.92247574E+03  d E =-.922476E+03
   6 F= -.92249278E+03 E0= -.92249278E+03  d E =-.922493E+03
   7 F= -.92250605E+03 E0= -.92250605E+03  d E =-.922506E+03
   8 F= -.92251283E+03 E0= -.92251283E+03  d E =-.922513E+03
   9 F= -.92251650E+03 E0= -.92251650E+03  d E =-.922517E+03
  10 F= -.92251967E+03 E0= -.92251967E+03  d E =-.922520E+03
  11 F= -.92252133E+03 E0= -.92252133E+03  d E =-.922521E+03
  12 F= -.92252250E+03 E0= -.92252250E+03  d E =-.922523E+03
  13 F= -.92252348E+03 E0= -.92252348E+03  d E =-.922523E+03
  14 F= -.92252432E+03 E0= -.92252432E+03  d E =-.922524E+03
   1 F= -.92252497E+03 E0= -.92252497E+03  d E =-.172343E-28
   1 F= -.92247639E+03 E0= -.92247639E+03  d E =-.133913E-25
   1 F= -.92252466E+03 E0= -.92252466E+03  d E =-.410924E-32

       N       E                     dE             d eps       ncg     rms          rms(c)
...
DAV:   8    -0.922528853911E+03    0.60127E-02   -0.42445E-02   744   0.572E-01    0.683E-01
DAV:   9    -0.922527864772E+03    0.98914E-03   -0.20814E-02   808   0.290E-01    0.345E-01
DAV:  10    -0.922526052526E+03    0.18122E-02   -0.29123E-03   752   0.223E-01    0.174E-01
DAV:  11    -0.922524433447E+03    0.16191E-02   -0.57421E-03   832   0.279E-01    0.185E-01
DAV:  12    -0.922524734868E+03   -0.30142E-03   -0.48110E-03   776   0.135E-01    0.143E-01
DAV:  13    -0.922524658369E+03    0.76499E-04   -0.31046E-04   408   0.698E-02
   1 F= -.92252466E+03 E0= -.92252466E+03  d E =-.410924E-32

  free  energy   TOTEN  =      -922.52465837 eV
  energy  without entropy=     -922.52465837  energy(sigma->0) =     -922.52465837
```

With the other k-point the same atoms gave this.

```
   1 F= -.92252864E+03 E0= -.92252864E+03  d E =-.617599E-32
```

Among the native defects, the two relaxed states gave these values.

| State | E_defect − E_perfect (eV) | Far atoms' constant (V) | E_corr (eV) | E_f against the pure elements, at E_F = 0 (eV) |
|---|---|---|---|---|
| Li-on-Na antisite at 0 | 0.948 | 0.000 | 0.000 | −0.01 |
| Na-on-Li antisite at 0 | −0.704 | 0.000 | 0.000 | 0.25 |

The pair's cell lies −922.5247 − (−922.7511) = 0.226 eV from the perfect one, and its largest force ended at 0.031 eV/Å. The relaxation and the second sampling of k took 36 min of wall time on 16 CPU cores. Far apart the two are cheapest at charges 0 and 0, where they cost (0.948) + (0.000) + (−0.704) + (0.000) = 0.244 eV, counting each one's difference and its correction. Their binding energy is 0.244 − (0.226) = 0.02 ± 0.01 eV, where a positive value means that they attract. The error bar covers the k-points, the corrections and the three relaxations, and leaves out strain between images and the functional. An exchange adds and removes nothing, so the pair costs 0.23 eV under any conditions.

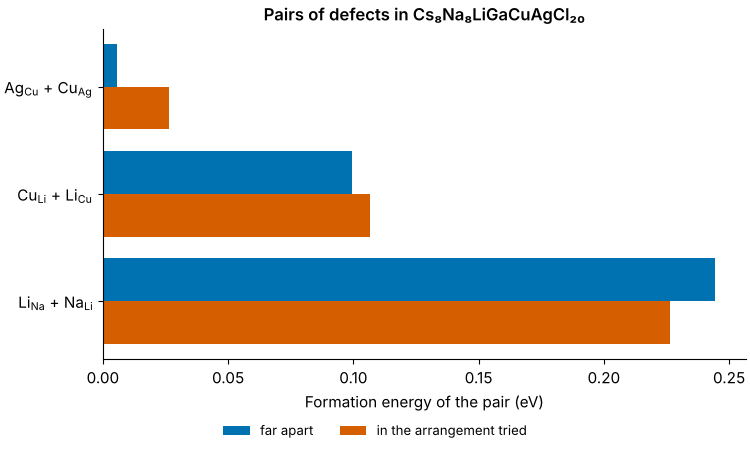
Each neutral pair's formation energy with its two defects far apart, and with the second on the nearest site of its kind to the first one's chosen site, which needn't be the closest pair in the crystal. The difference is their binding energy. A subscript is the site.

One arrangement of each pair was tried: the first defect on its chosen site, and the second on the nearest to that, which needn't be its own best. Another may bind more strongly.
